# Isotope shifts of the vibrations: CaNi5Sn3, polymorph S1

CaNi5Sn3 is treated as an alloy, with no charges.

The modes are from r²SCAN+rVV10, in our DFT code. The log of the vibrations tells of the occupations.

Changing an isotope changes the masses and leaves the force constants alone, so the shifts show which atoms each line belongs to. The dynamical matrix was built again from the force constants that were calculated for the vibrations at Γ, with each of the elements below in turn given another mass, and modes were paired by the overlap of their eigenvectors. A star marks a pair whose squared overlap is under 0.7, where the new mass mixes neighbouring modes and the shift means little. The masses are physical constants.

| Element | Usual mass (amu) | Substituted mass (amu) |
| --- | --- | --- |
| Ca | 40.078 | 43.955 |
| Ni | 58.693 | 61.928 |
| Sn | 118.710 | 123.905 |

| cm⁻¹ | Symmetry | Ca's share (%), and shift with ⁴⁴Ca (cm⁻¹) | Ni's share (%), and shift with ⁶²Ni (cm⁻¹) | Sn's share (%), and shift with ¹²⁴Sn (cm⁻¹) |
| --- | --- | --- | --- | --- |
| 78.2 | E′ | 3, -0.13 | 9, -0.19 | 88, -1.46 |
| 85.6 | E″ | 0, 0.00 | 45, -1.05 | 55, -1.01 |
| 91.3 | A2″ | 9, -0.42 | 49, -1.26 | 42, -0.85 |
| 94.7 | A2′ | 0, 0.00 | 38, -1.00 | 62, -1.26 |
| 95.7 | E″ | 0, 0.00 | 17, -0.45 | 83, -1.69 |
| 100.0 | E′ | 10, -0.47 | 26, -0.71 | 65, -1.39 |
| 106.6 | A1′ | 0, 0.00 | 28, -0.85 | 72, -1.65 |
| 107.5 | A2″ | 7, -0.36 | 67, -1.84 | 26, -0.58 |
| 122.0 | A2′ | 0, 0.00 | 33, -1.14 | 67, -1.79 |
| 126.1 | A1′ | 0, 0.00 | 16, -0.53 | 84, -2.25 |
| 126.2 | E′ | 1, -0.09 | 71, -2.41 | 27, -0.75 |
| 140.1 | E′ | 3, -0.23 | 88, -3.29 | 9, -0.26 |
| 145.4 | A2′ | 0, 0.00 | 75, -2.81 | 25, -0.74 |
| 148.7 | A1″ | 100, -6.71 | 0, 0.00 | 0, 0.00 |
| 159.7 | A2″ | 76, -5.44 | 7, -0.33 | 16, -0.54 |
| 160.9 | E′ | 25, -2.36 | 45, -2.10 | 29, -1.10 |
| 168.0 | E′ | 36, -3.48 | 44, -2.19 | 20, -0.66 |
| 172.5 | E″ | 0, 0.00 | 83, -3.79 | 17, -0.60 |
| 174.2 | A1′ | 0, 0.00 | 91, -4.21 | 9, -0.33 |
| 179.0 | E′ | 46, -2.76 | 52, -2.20 | 2, -0.09 |
| 189.1 | E′ | 57, -4.71 | 32, -2.03 | 11, -0.48 |
| 197.0 | E′ | 11, -0.67 | 68, -3.09 | 21, -0.82 |
| 197.5 | A1′ | 0, 0.00 | 94, -4.90 | 6, -0.25 |
| 204.4 | A2′ | 0, 0.00 | 96, -5.18 | 4, -0.18 |
| 206.3 | A1″ | 0, 0.00 | 100, -5.46 | 0, 0.00 |
| 210.0 | A2″ | 2, -0.15 | 64, -3.58 | 34, -1.51 |
| 218.7 | A2′ | 0, 0.00 | 58, -3.33 | 42, -1.90 |
| 219.8 | E′ | 1, -0.05 | 71, -4.03 | 29, -1.29 |
| 233.3 | E′ | 2, -0.15 | 92, -5.63 | 7, -0.31 |
| 239.8 | E″ | 0, 0.00 | 87, -5.56 | 13, -0.65 |
| 246.6 | E′ | 0, -0.01 | 59, -3.78 | 41, -2.12 |
| 269.2 | A1′ | 0, 0.00 | 71, -4.99 | 29, -1.64 |
| 270.0 | E″ | 0, 0.00 | 67, -4.73 | 33, -1.85 |
| 277.1 | A2″ | 0, -0.02 | 70, -5.07 | 30, -1.73 |

For a small change of mass, or a mode that the element dominates, and unless the mode mixes with a near one of its own symmetry, a shift is close to ω[√(1 − s(1 − m/m′)) − 1], where m and m′ are the two masses and s is the element's share of the kinetic energy. That is exact for a diatomic molecule, and for any mode to first order in the change of mass. For the mode at 149 cm⁻¹ (A1″) with ⁴⁴Ca that is 148.7 × [√(1 − 1.000 × 0.0882) − 1] = -6.71 cm⁻¹, against -6.71 from the whole matrix. The shifts are harmonic, and leave out the change of volume and the disorder of a mixture of isotopes.

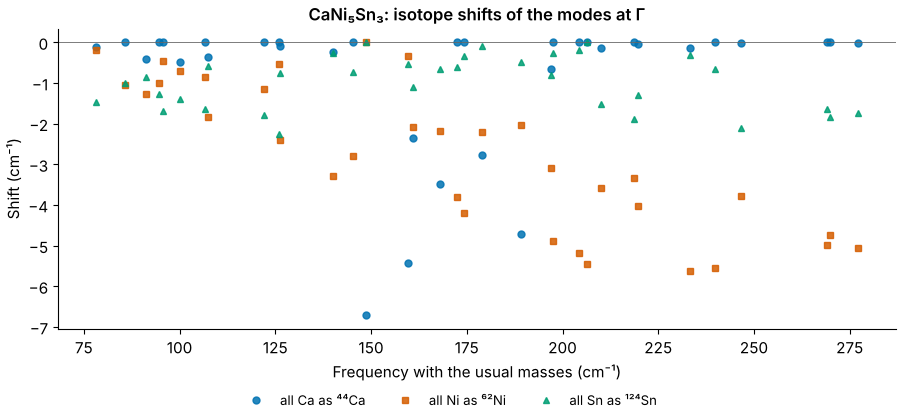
How far each real mode at Γ of polymorph S1 of CaNi5Sn3 moves when all atoms of one element are given another isotope's mass.
